# The melt: density, structure, diffusion and viscosity: Na5SbO, polymorph S1

The nominal charges in Na5SbO are Na +1, Sb -3 and O -2.

Classical molecular dynamics of the melt in a learned interatomic potential, with diffusion from mean squared displacements and viscosity from the Green–Kubo relation. A melt has no memory of a polymorph, so this holds for the composition. The box holds 252 atoms for 82 ps, so the melt cannot part into two liquids or lose a gas as a real one might, and diffusion in so small a box is somewhat too slow. The nuclei are classical, and the potential has no explicit electrons.

A box of 252 atoms was melted at 1920 K and drawn out into a cube. Copies were run at 1.05, 1.2 and 1.35 times 1260 K, a working value that was set from the runs on polymorph S1 and is not a melting point. Each settled for 12 ps and was measured for 20 ps at zero pressure, and then ran for 50 ps at its mean volume with a weak thermostat. The time step was 2 fs.

A run is left out if it swelled to over 2.5 times the volume of the crystal at rest, as when something boils off, or if its volume drifted steadily by over 6% from the first three tenths of the measured stretch to the last three. So is any run hotter than one that swelled.

| T (K) | Volume over the crystal's | Drift (%) | Kept |
| --- | --- | --- | --- |
| 1320 | 1.40 ± 0.01 | 0.3 | yes |
| 1510 | 1.44 ± 0.01 | -2.3 | yes |
| 1700 | 1.54 ± 0.05 | -2.1 | yes |

## Density and heat capacity

The enthalpy is measured from the crystal at rest, whose volume is 21.41 Å³ per atom. Errors are from five blocks, and are doubled, since a melt's blocks are correlated. The density is 1.66054 × 36.101/V, where 36.101 is the mean atomic mass.

| T set (K) | T found (K) | Enthalpy (meV/atom) | V (Å³/atom) | Density (g/cm³) |
| --- | --- | --- | --- | --- |
| 1320 | 1319 | 507.6 ± 6.9 | 29.88 ± 0.31 | 2.006 ± 0.021 |
| 1510 | 1514 | 574.9 ± 10.0 | 30.85 ± 0.31 | 1.943 ± 0.020 |
| 1700 | 1730 | 660.2 ± 18.0 | 33.05 ± 1.06 | 1.814 ± 0.058 |

A melt that is still settling, or boiling, shows a drift. These are successive tenths of each measured stretch, as the enthalpy and V.

| Tenth | 1320 K | 1510 K | 1700 K |
| --- | --- | --- | --- |
| 1 | 489.7, 29.28 | 582.0, 31.05 | 627.4, 31.28 |
| 2 | 503.4, 29.71 | 593.3, 31.79 | 651.0, 33.50 |
| 3 | 499.8, 29.71 | 574.7, 30.99 | 671.5, 33.49 |
| 4 | 506.0, 30.50 | 557.4, 30.56 | 686.5, 35.00 |
| 5 | 510.9, 30.52 | 572.2, 30.59 | 680.5, 34.87 |
| 6 | 510.6, 29.98 | 569.0, 31.19 | 688.4, 33.99 |
| 7 | 522.1, 30.16 | 553.6, 30.69 | 644.9, 32.15 |
| 8 | 508.9, 29.85 | 574.8, 30.29 | 655.8, 32.04 |
| 9 | 512.6, 29.64 | 587.2, 30.86 | 650.8, 32.43 |
| 10 | 511.9, 29.45 | 585.0, 30.48 | 645.6, 31.72 |

A straight line's slope is Σ (T − T̄) y / Σ (T − T̄)², with the temperatures found, and its error is from the points' errors or their scatter, whichever is larger. With y = ln V the expansion is 20.84/84534 = 246 ± 83 × 10⁻⁶/K, and with y the enthalpy the heat capacity is 31433/84534 = 0.3718 meV/K per atom, or 4.32 ± 0.55 k.

## Structure

g(r) is the density of one element's atoms at a distance r from another's, over their mean density. It was gathered in steps of 0.05 Å, and is printed in steps of 0.1 Å from the first that isn't empty.

At 1320 K:

| r (Å) | O–O | O–Na | O–Sb | Na–Na | Na–Sb | Sb–Sb |
| --- | --- | --- | --- | --- | --- | --- |
| 1.75 | 0 | 0.01 | 0.06 | 0 | 0 | 0 |
| 1.85 | 0 | 0.17 | 1.00 | 0 | 0 | 0 |
| 1.95 | 0 | 1.23 | 1.70 | 0 | 0 | 0 |
| 2.05 | 0 | 3.34 | 0.72 | 0 | 0 | 0 |
| 2.15 | 0 | 5.50 | 0.15 | 0.01 | 0 | 0 |
| 2.25 | 0 | 5.85 | 0 | 0.05 | 0 | 0 |
| 2.35 | 0 | 4.87 | 0.01 | 0.11 | 0 | 0 |
| 2.45 | 0 | 3.64 | 0.01 | 0.21 | 0.02 | 0 |
| 2.55 | 0.09 | 2.58 | 0.01 | 0.41 | 0.11 | 0 |
| 2.65 | 0.09 | 1.75 | 0 | 0.59 | 0.43 | 0 |
| 2.75 | 0.49 | 1.15 | 0 | 0.83 | 1.07 | 0 |
| 2.85 | 0.57 | 0.88 | 0 | 1.07 | 1.82 | 0.02 |
| 2.95 | 0.70 | 0.75 | 0 | 1.25 | 2.50 | 0.01 |
| 3.05 | 0.71 | 0.56 | 0 | 1.42 | 2.85 | 0.02 |
| 3.15 | 0.76 | 0.50 | 0 | 1.50 | 2.84 | 0.01 |
| 3.25 | 0.74 | 0.43 | 0.01 | 1.55 | 2.70 | 0 |
| 3.35 | 1.16 | 0.41 | 0.01 | 1.58 | 2.41 | 0 |
| 3.45 | 1.67 | 0.40 | 0.02 | 1.53 | 2.00 | 0 |
| 3.55 | 1.88 | 0.37 | 0.05 | 1.42 | 1.66 | 0.01 |
| 3.65 | 2.23 | 0.38 | 0.06 | 1.37 | 1.43 | 0 |
| 3.75 | 2.52 | 0.44 | 0.12 | 1.30 | 1.21 | 0.02 |
| 3.85 | 2.50 | 0.47 | 0.25 | 1.21 | 1.04 | 0.02 |
| 3.95 | 2.53 | 0.51 | 0.46 | 1.14 | 0.88 | 0.01 |
| 4.05 | 2.52 | 0.54 | 0.75 | 1.10 | 0.80 | 0.02 |
| 4.15 | 2.34 | 0.61 | 0.86 | 1.06 | 0.73 | 0.04 |
| 4.25 | 2.20 | 0.66 | 1.26 | 1.01 | 0.68 | 0.07 |
| 4.35 | 1.75 | 0.75 | 1.72 | 0.98 | 0.63 | 0.08 |
| 4.45 | 1.69 | 0.85 | 1.94 | 0.94 | 0.62 | 0.17 |
| 4.55 | 1.43 | 0.90 | 2.06 | 0.92 | 0.59 | 0.21 |
| 4.65 | 1.24 | 0.98 | 2.22 | 0.87 | 0.59 | 0.30 |
| 4.75 | 0.95 | 1.06 | 2.32 | 0.87 | 0.59 | 0.51 |
| 4.85 | 0.92 | 1.17 | 2.35 | 0.85 | 0.60 | 0.68 |
| 4.95 | 0.77 | 1.20 | 2.25 | 0.82 | 0.64 | 0.93 |
| 5.05 | 0.78 | 1.24 | 2.07 | 0.84 | 0.68 | 1.24 |
| 5.15 | 0.63 | 1.28 | 1.95 | 0.84 | 0.69 | 1.40 |
| 5.25 | 0.60 | 1.27 | 1.81 | 0.85 | 0.76 | 1.60 |
| 5.35 | 0.59 | 1.23 | 1.57 | 0.88 | 0.83 | 1.93 |
| 5.45 | 0.61 | 1.25 | 1.44 | 0.91 | 0.87 | 2.21 |
| 5.55 | 0.60 | 1.21 | 1.17 | 0.94 | 0.93 | 2.22 |
| 5.65 | 0.56 | 1.19 | 1.08 | 0.97 | 1.00 | 2.29 |
| 5.75 | 0.60 | 1.12 | 0.93 | 1.00 | 1.08 | 2.16 |
| 5.85 | 0.69 | 1.10 | 0.81 | 1.02 | 1.14 | 2.09 |
| 5.95 | 0.72 | 1.06 | 0.72 | 1.04 | 1.13 | 2.08 |

At 1510 K:

| r (Å) | O–O | O–Na | O–Sb | Na–Na | Na–Sb | Sb–Sb |
| --- | --- | --- | --- | --- | --- | --- |
| 1.75 | 0 | 0.01 | 0.07 | 0 | 0 | 0 |
| 1.85 | 0 | 0.26 | 0.92 | 0 | 0 | 0 |
| 1.95 | 0 | 1.52 | 1.71 | 0 | 0 | 0 |
| 2.05 | 0 | 3.64 | 0.78 | 0.01 | 0 | 0 |
| 2.15 | 0 | 5.30 | 0.24 | 0.03 | 0 | 0 |
| 2.25 | 0 | 5.52 | 0.05 | 0.06 | 0 | 0 |
| 2.35 | 0 | 4.51 | 0.04 | 0.13 | 0 | 0 |
| 2.45 | 0 | 3.53 | 0.04 | 0.25 | 0.05 | 0 |
| 2.55 | 0.08 | 2.46 | 0.01 | 0.40 | 0.19 | 0.01 |
| 2.65 | 0.19 | 1.79 | 0 | 0.63 | 0.55 | 0.02 |
| 2.75 | 0.41 | 1.33 | 0 | 0.83 | 1.23 | 0.09 |
| 2.85 | 0.51 | 1.00 | 0.01 | 1.04 | 1.89 | 0.15 |
| 2.95 | 0.61 | 0.80 | 0 | 1.21 | 2.50 | 0.15 |
| 3.05 | 0.72 | 0.61 | 0 | 1.37 | 2.74 | 0.12 |
| 3.15 | 0.87 | 0.50 | 0.02 | 1.46 | 2.71 | 0.16 |
| 3.25 | 0.79 | 0.47 | 0.01 | 1.47 | 2.48 | 0.07 |
| 3.35 | 1.00 | 0.41 | 0.02 | 1.50 | 2.24 | 0.06 |
| 3.45 | 1.31 | 0.44 | 0.03 | 1.47 | 1.93 | 0.08 |
| 3.55 | 1.61 | 0.44 | 0.07 | 1.41 | 1.66 | 0.01 |
| 3.65 | 2.07 | 0.42 | 0.13 | 1.33 | 1.44 | 0.02 |
| 3.75 | 2.29 | 0.46 | 0.23 | 1.30 | 1.21 | 0.04 |
| 3.85 | 2.37 | 0.45 | 0.38 | 1.26 | 1.05 | 0.02 |
| 3.95 | 2.52 | 0.50 | 0.46 | 1.15 | 0.91 | 0.05 |
| 4.05 | 2.45 | 0.56 | 0.64 | 1.14 | 0.84 | 0.07 |
| 4.15 | 2.19 | 0.63 | 0.97 | 1.07 | 0.77 | 0.06 |
| 4.25 | 2.11 | 0.67 | 1.14 | 1.04 | 0.69 | 0.14 |
| 4.35 | 1.95 | 0.75 | 1.46 | 1.00 | 0.65 | 0.16 |
| 4.45 | 1.59 | 0.82 | 1.72 | 0.98 | 0.63 | 0.26 |
| 4.55 | 1.27 | 0.90 | 1.92 | 0.92 | 0.61 | 0.31 |
| 4.65 | 1.34 | 0.97 | 2.08 | 0.89 | 0.64 | 0.37 |
| 4.75 | 1.07 | 1.04 | 2.33 | 0.87 | 0.62 | 0.55 |
| 4.85 | 0.91 | 1.09 | 2.20 | 0.84 | 0.66 | 0.67 |
| 4.95 | 0.78 | 1.17 | 2.19 | 0.86 | 0.67 | 1.01 |
| 5.05 | 0.74 | 1.17 | 2.07 | 0.82 | 0.70 | 1.06 |
| 5.15 | 0.68 | 1.23 | 2.00 | 0.84 | 0.74 | 1.26 |
| 5.25 | 0.65 | 1.24 | 1.78 | 0.86 | 0.76 | 1.59 |
| 5.35 | 0.67 | 1.24 | 1.59 | 0.88 | 0.82 | 1.83 |
| 5.45 | 0.55 | 1.20 | 1.38 | 0.91 | 0.88 | 1.88 |
| 5.55 | 0.71 | 1.16 | 1.23 | 0.94 | 0.96 | 2.12 |
| 5.65 | 0.67 | 1.17 | 1.13 | 0.96 | 0.99 | 2.10 |
| 5.75 | 0.62 | 1.16 | 1.06 | 1.00 | 1.08 | 2.04 |
| 5.85 | 0.69 | 1.09 | 0.95 | 1.01 | 1.10 | 2.01 |
| 5.95 | 0.68 | 1.06 | 0.82 | 1.03 | 1.15 | 1.83 |

At 1700 K:

| r (Å) | O–O | O–Na | O–Sb | Na–Na | Na–Sb | Sb–Sb |
| --- | --- | --- | --- | --- | --- | --- |
| 1.75 | 0 | 0.02 | 0.10 | 0 | 0 | 0 |
| 1.85 | 0 | 0.40 | 0.89 | 0 | 0 | 0 |
| 1.95 | 0 | 1.85 | 1.98 | 0 | 0 | 0 |
| 2.05 | 0 | 4.07 | 1.29 | 0.01 | 0 | 0 |
| 2.15 | 0 | 5.30 | 0.43 | 0.03 | 0 | 0 |
| 2.25 | 0 | 5.35 | 0.26 | 0.06 | 0 | 0 |
| 2.35 | 0 | 4.37 | 0.07 | 0.13 | 0.01 | 0 |
| 2.45 | 0 | 3.47 | 0.01 | 0.27 | 0.05 | 0 |
| 2.55 | 0.04 | 2.53 | 0.01 | 0.42 | 0.23 | 0.02 |
| 2.65 | 0.30 | 1.78 | 0 | 0.60 | 0.61 | 0.08 |
| 2.75 | 0.29 | 1.35 | 0.01 | 0.81 | 1.28 | 0.21 |
| 2.85 | 0.60 | 1.04 | 0 | 0.96 | 1.97 | 0.11 |
| 2.95 | 0.82 | 0.81 | 0 | 1.20 | 2.45 | 0.18 |
| 3.05 | 0.82 | 0.71 | 0.01 | 1.30 | 2.63 | 0.21 |
| 3.15 | 0.81 | 0.55 | 0.01 | 1.37 | 2.69 | 0.20 |
| 3.25 | 0.81 | 0.55 | 0 | 1.43 | 2.46 | 0.11 |
| 3.35 | 1.12 | 0.48 | 0.04 | 1.46 | 2.24 | 0.10 |
| 3.45 | 1.21 | 0.43 | 0.03 | 1.42 | 1.86 | 0.10 |
| 3.55 | 1.66 | 0.48 | 0.11 | 1.38 | 1.63 | 0.05 |
| 3.65 | 2.02 | 0.49 | 0.13 | 1.38 | 1.42 | 0.06 |
| 3.75 | 2.40 | 0.47 | 0.17 | 1.31 | 1.25 | 0.05 |
| 3.85 | 2.15 | 0.50 | 0.31 | 1.26 | 1.08 | 0.07 |
| 3.95 | 2.23 | 0.52 | 0.49 | 1.19 | 0.93 | 0.07 |
| 4.05 | 2.37 | 0.54 | 0.61 | 1.15 | 0.85 | 0.08 |
| 4.15 | 2.12 | 0.62 | 0.89 | 1.12 | 0.80 | 0.08 |
| 4.25 | 2.08 | 0.72 | 1.09 | 1.06 | 0.74 | 0.14 |
| 4.35 | 1.69 | 0.73 | 1.34 | 1.01 | 0.65 | 0.21 |
| 4.45 | 1.64 | 0.79 | 1.57 | 0.99 | 0.64 | 0.24 |
| 4.55 | 1.49 | 0.86 | 1.80 | 0.96 | 0.62 | 0.36 |
| 4.65 | 1.25 | 0.98 | 1.87 | 0.91 | 0.63 | 0.44 |
| 4.75 | 1.06 | 1.01 | 1.99 | 0.90 | 0.64 | 0.58 |
| 4.85 | 0.95 | 1.08 | 2.06 | 0.90 | 0.65 | 0.73 |
| 4.95 | 0.97 | 1.15 | 1.95 | 0.84 | 0.68 | 0.94 |
| 5.05 | 0.76 | 1.17 | 1.98 | 0.86 | 0.72 | 1.08 |
| 5.15 | 0.67 | 1.20 | 1.81 | 0.88 | 0.72 | 1.30 |
| 5.25 | 0.69 | 1.23 | 1.79 | 0.88 | 0.79 | 1.27 |
| 5.35 | 0.66 | 1.21 | 1.68 | 0.89 | 0.80 | 1.59 |
| 5.45 | 0.70 | 1.22 | 1.46 | 0.90 | 0.89 | 1.88 |
| 5.55 | 0.58 | 1.20 | 1.26 | 0.95 | 0.92 | 1.89 |
| 5.65 | 0.65 | 1.14 | 1.16 | 0.95 | 0.96 | 1.72 |
| 5.75 | 0.71 | 1.15 | 1.10 | 0.98 | 1.08 | 1.79 |
| 5.85 | 0.60 | 1.08 | 0.99 | 0.99 | 1.07 | 1.94 |
| 5.95 | 0.75 | 1.08 | 0.88 | 1.03 | 1.10 | 1.78 |

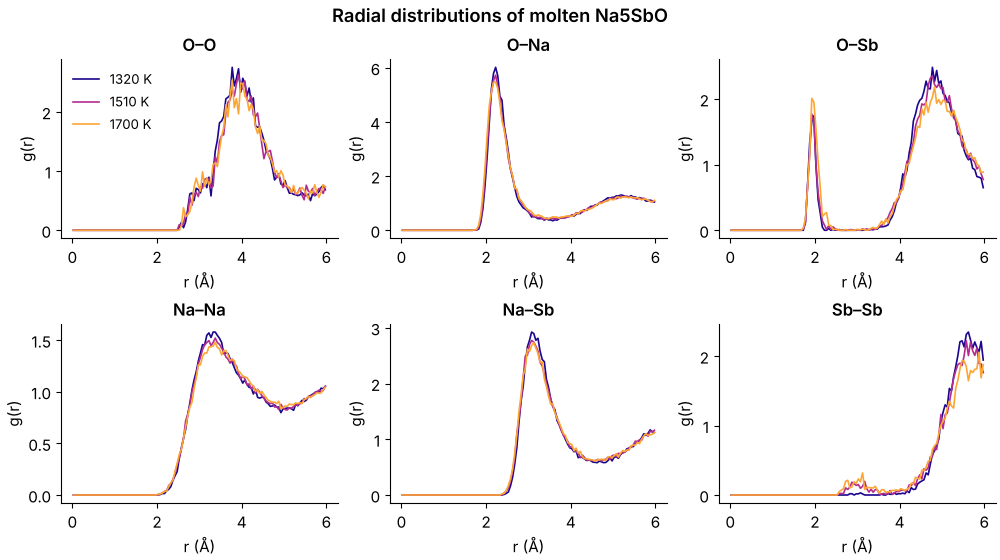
The radial distribution of each pair of elements in molten Na5SbO, at 1320, 1510 and 1700 K.

The number of neighbours is the integral of 4πr²ρ g(r) out to the minimum after the first peak, on the finer steps. A peak under 0.8 doesn't count, and a pair is left out unless g(r), smoothed, then falls to under 1 and under 0.6 of the peak within the range gathered.

| T (K) | Pair | Peak (Å) | Height | Minimum (Å) | Of the second round the first | Of the first round the second |
| --- | --- | --- | --- | --- | --- | --- |
| 1320 | O–O | 3.78 | 2.8 | 5.65 | 3.95 | 3.95 |
| 1510 | O–O | 3.93 | 2.6 | 5.50 | 3.57 | 3.57 |
| 1700 | O–O | 3.98 | 2.5 | 5.60 | 3.45 | 3.45 |
| 1320 | O–Na | 2.23 | 6.0 | 3.60 | 6.11 | 1.22 |
| 1510 | O–Na | 2.23 | 5.7 | 3.40 | 5.66 | 1.13 |
| 1700 | O–Na | 2.23 | 5.5 | 3.50 | 5.57 | 1.11 |
| 1320 | O–Sb | 1.98 | 1.7 | 2.70 | 0.08 | 0.08 |
| 1510 | O–Sb | 1.93 | 1.8 | 2.75 | 0.09 | 0.09 |
| 1700 | O–Sb | 1.93 | 2.0 | 2.90 | 0.11 | 0.11 |
| 1320 | Na–Na | 3.33 | 1.6 | 4.95 | 11.55 | 11.55 |
| 1510 | Na–Na | 3.38 | 1.5 | 5.10 | 12.13 | 12.13 |
| 1700 | Na–Na | 3.38 | 1.5 | 5.00 | 10.80 | 10.80 |
| 1320 | Na–Sb | 3.08 | 2.9 | 4.65 | 2.10 | 10.49 |
| 1510 | Na–Sb | 3.08 | 2.8 | 4.55 | 1.96 | 9.78 |
| 1700 | Na–Sb | 3.12 | 2.7 | 4.60 | 1.87 | 9.33 |

The same integral, out to about a covalent bond's length, shows bonds between elements that were given negative nominal charges, which those charges don't allow for. The crystal's are counted for as many atoms. All runs began from one melt, so any beyond the crystal's may have formed while that was made.

| T (K) | Pair | Within (Å) | Bonds in the box |
| --- | --- | --- | --- |
| crystal at rest | O–Sb | 2.35 | 0.0 |
| crystal at rest | Sb–Sb | 3.15 | 0.0 |
| 1320 | O–Sb | 2.35 | 3.0 |
| 1510 | O–Sb | 2.35 | 3.1 |
| 1510 | Sb–Sb | 3.15 | 0.5 |
| 1700 | O–Sb | 2.35 | 3.9 |
| 1700 | Sb–Sb | 3.15 | 0.8 |

## Diffusion

The mean squared displacement of O, in Å²:

| Time (ps) | 1320 K | 1510 K | 1700 K |
| --- | --- | --- | --- |
| 0.1 | 0.51 | 0.62 | 0.75 |
| 0.2 | 0.91 | 1.15 | 1.43 |
| 0.3 | 1.28 | 1.67 | 2.13 |
| 0.4 | 1.62 | 2.15 | 2.80 |
| 0.7 | 2.55 | 3.54 | 4.78 |
| 1.2 | 3.94 | 5.70 | 8.03 |
| 1.9 | 5.73 | 8.57 | 12.58 |
| 3.1 | 8.74 | 13.41 | 20.36 |
| 5.0 | 13.50 | 21.67 | 32.16 |
| 7.5 | 19.77 | 32.30 | 48.14 |
| 10.0 | 25.49 | 41.96 | 64.79 |
| 12.5 | 30.48 | 51.72 | 80.87 |
| 15.0 | 35.80 | 61.07 | 95.29 |
| 17.5 | 42.23 | 71.30 | 111.45 |
| 20.0 | 48.25 | 78.20 | 125.72 |

The mean squared displacement of Na, in Å²:

| Time (ps) | 1320 K | 1510 K | 1700 K |
| --- | --- | --- | --- |
| 0.1 | 0.85 | 1.02 | 1.16 |
| 0.2 | 1.73 | 2.15 | 2.57 |
| 0.3 | 2.52 | 3.20 | 3.92 |
| 0.4 | 3.26 | 4.22 | 5.24 |
| 0.7 | 5.41 | 7.18 | 9.19 |
| 1.2 | 8.82 | 11.98 | 15.76 |
| 1.9 | 13.44 | 18.62 | 25.00 |
| 3.1 | 21.08 | 30.06 | 40.60 |
| 5.0 | 33.03 | 48.44 | 64.53 |
| 7.5 | 48.98 | 73.03 | 95.95 |
| 10.0 | 64.52 | 97.54 | 127.53 |
| 12.5 | 79.66 | 122.40 | 159.36 |
| 15.0 | 96.06 | 145.90 | 192.09 |
| 17.5 | 112.26 | 168.99 | 222.58 |
| 20.0 | 127.69 | 189.49 | 253.82 |

The mean squared displacement of Sb, in Å²:

| Time (ps) | 1320 K | 1510 K | 1700 K |
| --- | --- | --- | --- |
| 0.1 | 0.23 | 0.26 | 0.30 |
| 0.2 | 0.67 | 0.80 | 0.92 |
| 0.3 | 1.08 | 1.32 | 1.57 |
| 0.4 | 1.39 | 1.76 | 2.17 |
| 0.7 | 2.07 | 2.80 | 3.76 |
| 1.2 | 3.00 | 4.36 | 6.23 |
| 1.9 | 4.13 | 6.48 | 9.54 |
| 3.1 | 5.99 | 10.29 | 15.10 |
| 5.0 | 8.63 | 16.32 | 23.59 |
| 7.5 | 11.79 | 24.01 | 35.00 |
| 10.0 | 14.67 | 31.51 | 46.32 |
| 12.5 | 17.36 | 37.37 | 58.14 |
| 15.0 | 20.48 | 43.27 | 69.49 |
| 17.5 | 24.25 | 48.42 | 81.30 |
| 20.0 | 28.21 | 53.99 | 93.62 |

D is a sixth of the slope between a tenth and four tenths of the run, with an error from resampling the atoms. The table has it in 10⁻⁵ cm²/s, which is a tenth of an Å²/ps.

| Element | 1320 K | 1510 K | 1700 K |
| --- | --- | --- | --- |
| O | 3.80 ± 0.39 | 6.35 ± 0.74 | 10.42 ± 0.94 |
| Na | 10.53 ± 0.45 | 15.80 ± 0.77 | 21.09 ± 1.08 |
| Sb | 2.13 ± 0.23 | 4.13 ± 0.45 | 7.76 ± 0.68 |

## Viscosity

The viscosity is V/kT times the integral of a shear stress's correlation with itself. Five independent shear stresses were followed, each in two halves of the run, and the error is the standard error of those ten. The table has the integral in mPa s against its upper limit.

| Limit (ps) | 1320 K | 1510 K | 1700 K |
| --- | --- | --- | --- |
| 0.2 | 0.90 ± 0.06 | 0.76 ± 0.04 | 0.55 ± 0.03 |
| 0.4 | 1.09 ± 0.10 | 0.84 ± 0.07 | 0.60 ± 0.05 |
| 0.6 | 1.18 ± 0.13 | 0.84 ± 0.08 | 0.63 ± 0.06 |
| 0.8 | 1.31 ± 0.16 | 0.86 ± 0.10 | 0.62 ± 0.06 |
| 1.0 | 1.38 ± 0.19 | 0.88 ± 0.14 | 0.60 ± 0.07 |
| 1.2 | 1.45 ± 0.22 | 0.97 ± 0.15 | 0.58 ± 0.08 |
| 1.4 | 1.51 ± 0.25 | 1.01 ± 0.16 | 0.59 ± 0.08 |
| 1.6 | 1.55 ± 0.27 | 1.01 ± 0.18 | 0.61 ± 0.09 |
| 1.8 | 1.51 ± 0.28 | 1.03 ± 0.20 | 0.61 ± 0.09 |
| 2.0 | 1.52 ± 0.28 | 1.10 ± 0.20 | 0.61 ± 0.09 |
| 2.2 | 1.50 ± 0.27 | 1.13 ± 0.20 | 0.60 ± 0.10 |
| 2.4 | 1.46 ± 0.26 | 1.16 ± 0.22 | 0.59 ± 0.09 |
| 2.6 | 1.46 ± 0.26 | 1.16 ± 0.24 | 0.58 ± 0.09 |
| 2.8 | 1.46 ± 0.25 | 1.15 ± 0.25 | 0.53 ± 0.08 |
| 3.0 | 1.46 ± 0.23 | 1.19 ± 0.27 | 0.52 ± 0.09 |
| 3.2 | 1.44 ± 0.22 | 1.19 ± 0.28 | 0.52 ± 0.09 |
| 3.4 | 1.34 ± 0.25 | 1.21 ± 0.29 | 0.50 ± 0.12 |
| 3.6 | 1.22 ± 0.28 | 1.24 ± 0.30 | 0.49 ± 0.12 |
| 3.8 | 1.10 ± 0.30 | 1.33 ± 0.30 | 0.52 ± 0.12 |
| 4.0 | 1.02 ± 0.31 | 1.37 ± 0.30 | 0.56 ± 0.11 |

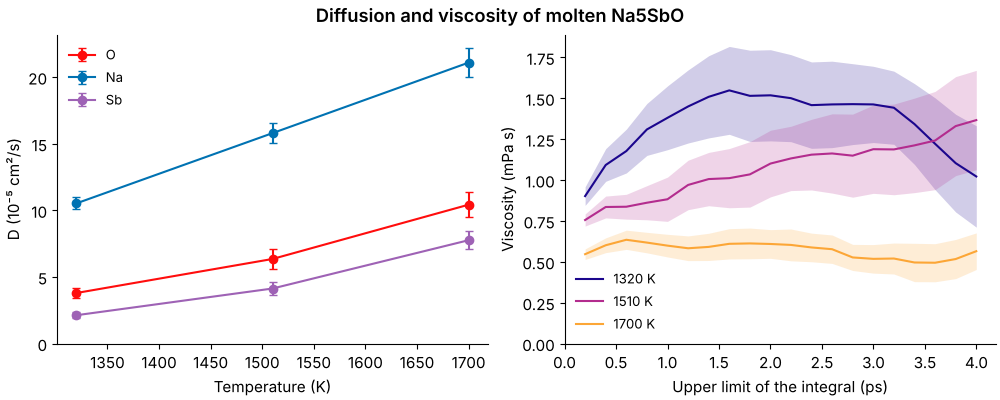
Each element's diffusion coefficient in molten Na5SbO against temperature (left), and the Green–Kubo integral of its shear stress with its standard error (right). Its noise grows with the limit, so a viscosity is read from the first stretch that rises by under 15%, if there is one, and leaves out any later drift.

Noise grows with the limit, so the value taken is the mean over the first stretch, from 0.6, 1, 1.4 or 2 ps to twice that, in which the integral rises by under 15%. Half that stretch's change is added to its error in quadrature. Failing such a stretch the last is used, and gives only a lower limit if the rise is larger than the error. At 1320 K it is 1.49 ± 0.26 mPa s, from 1 to 2 ps. At 1510 K it is 1.09 ± 0.22 mPa s, from 1.4 to 2.8 ps. At 1700 K it is 0.61 ± 0.07 mPa s, from 0.6 to 1.2 ps.

In the runs of the melt the potential warned, for 1% of the configurations, that two atoms were unusually close.
